# Raman spectra of a single crystal: Be3V3Cu2IO12, polymorph S1

The nominal charges in Be3V3Cu2IO12 are Be +2, V +5, Cu +2, I -1 and O -2.

The modes are from r²SCAN+rVV10 with a Hubbard U of 3.54 eV on Cu, and the response to a field from HSE06, in our DFT code. The log of the vibrations tells of the spins and the U.

A single crystal shows a mode's Raman tensor entry by entry. With the laser polarised along i and the analyser along j, a line's area goes as the square of the entry ij, summed over a degenerate mode's partners, times (ν₀ − ν)⁴ (n + 1)/ν, as in a powder. So turning the crystal sorts the lines by symmetry. The tensors are those calculated for the Raman spectrum, in the Cartesian axes of the relaxed cell, and are printed in its log.

The largest area is that of the mode at 1029 cm⁻¹ (A) in the geometry xx, where the squared entry is 58.6326 Å⁴/amu. With that as 100, at 532 nm and 300 K, the areas are:

| cm⁻¹ | Symmetry | xx | yy | zz | yz | xz | xy |
| --- | --- | --- | --- | --- | --- | --- | --- |
| 65.2 | E | 0.0 | 0.0 | 0.0 | 32.0 | 0.0 | 32.0 |
| 74.7 | E | 0.0 | 0.0 | 0.0 | 20.0 | 0.0 | 20.0 |
| 76.1 | B | 1.1 | 0.0 | 1.1 | 0.0 | 3.3 | 0.0 |
| 83.5 | A | 0.1 | 73.9 | 0.1 | 0.0 | 0.0 | 0.0 |
| 89.5 | B | 1.0 | 0.0 | 1.0 | 0.0 | 1.4 | 0.0 |
| 91.5 | E | 0.0 | 0.0 | 0.0 | 16.0 | 0.0 | 16.0 |
| 93.0 | A | 1.4 | 0.3 | 1.4 | 0.0 | 0.0 | 0.0 |
| 114.2 | E | 0.0 | 0.0 | 0.0 | 2.7 | 0.0 | 2.7 |
| 120.7 | E | 0.0 | 0.0 | 0.0 | 0.4 | 0.0 | 0.4 |
| 121.4 | B | 4.6 | 0.0 | 4.6 | 0.0 | 13.8 | 0.0 |
| 130.4 | A | 12.8 | 3.2 | 12.8 | 0.0 | 0.0 | 0.0 |
| 133.3 | E | 0.0 | 0.0 | 0.0 | 17.0 | 0.0 | 17.0 |
| 133.9 | A | 28.2 | 0.0 | 28.2 | 0.0 | 0.0 | 0.0 |
| 138.4 | B | 17.0 | 0.0 | 17.0 | 0.0 | 16.1 | 0.0 |
| 154.8 | E | 0.0 | 0.0 | 0.0 | 6.7 | 0.0 | 6.7 |
| 155.8 | A | 1.0 | 1.0 | 1.0 | 0.0 | 0.0 | 0.0 |
| 173.5 | B | 2.2 | 0.0 | 2.2 | 0.0 | 2.5 | 0.0 |
| 186.2 | E | 0.0 | 0.0 | 0.0 | 19.7 | 0.0 | 19.7 |
| 192.7 | A | 4.6 | 12.6 | 4.6 | 0.0 | 0.0 | 0.0 |
| 193.7 | B | 17.1 | 0.0 | 17.1 | 0.0 | 2.3 | 0.0 |
| 193.8 | E | 0.0 | 0.0 | 0.0 | 5.2 | 0.0 | 5.2 |
| 200.9 | A | 29.0 | 33.5 | 29.0 | 0.0 | 0.0 | 0.0 |
| 208.8 | E | 0.0 | 0.0 | 0.0 | 2.3 | 0.0 | 2.3 |
| 211.4 | B | 1.6 | 0.0 | 1.6 | 0.0 | 10.9 | 0.0 |
| 215.3 | B | 0.6 | 0.0 | 0.6 | 0.0 | 1.4 | 0.0 |
| 227.6 | B | 15.9 | 0.0 | 15.9 | 0.0 | 3.6 | 0.0 |
| 228.4 | A | 0.9 | 11.4 | 0.9 | 0.0 | 0.0 | 0.0 |
| 228.9 | E | 0.0 | 0.0 | 0.0 | 2.4 | 0.0 | 2.4 |
| 242.1 | A | 13.9 | 29.0 | 13.9 | 0.0 | 0.0 | 0.0 |
| 244.6 | B | 4.8 | 0.0 | 4.8 | 0.0 | 0.0 | 0.0 |
| 253.7 | E | 0.0 | 0.0 | 0.0 | 6.5 | 0.0 | 6.5 |
| 268.4 | A | 1.1 | 0.9 | 1.1 | 0.0 | 0.0 | 0.0 |
| 275.8 | B | 0.9 | 0.0 | 0.9 | 0.0 | 3.0 | 0.0 |
| 285.2 | E | 0.0 | 0.0 | 0.0 | 0.7 | 0.0 | 0.7 |
| 291.0 | B | 4.1 | 0.0 | 4.1 | 0.0 | 0.2 | 0.0 |
| 293.8 | A | 2.3 | 0.3 | 2.3 | 0.0 | 0.0 | 0.0 |
| 304.5 | E | 0.0 | 0.0 | 0.0 | 1.2 | 0.0 | 1.2 |
| 324.1 | E | 0.0 | 0.0 | 0.0 | 6.6 | 0.0 | 6.6 |
| 331.6 | E | 0.0 | 0.0 | 0.0 | 5.3 | 0.0 | 5.3 |
| 341.8 | A | 0.0 | 3.2 | 0.0 | 0.0 | 0.0 | 0.0 |
| 344.4 | B | 5.4 | 0.0 | 5.4 | 0.0 | 0.0 | 0.0 |
| 348.3 | B | 0.7 | 0.0 | 0.7 | 0.0 | 0.2 | 0.0 |
| 361.3 | E | 0.0 | 0.0 | 0.0 | 2.0 | 0.0 | 2.0 |
| 365.5 | A | 15.6 | 4.7 | 15.6 | 0.0 | 0.0 | 0.0 |
| 377.5 | A | 9.3 | 27.1 | 9.3 | 0.0 | 0.0 | 0.0 |
| 378.4 | B | 12.7 | 0.0 | 12.7 | 0.0 | 22.0 | 0.0 |
| 386.7 | B | 9.5 | 0.0 | 9.5 | 0.0 | 3.4 | 0.0 |
| 390.9 | E | 0.0 | 0.0 | 0.0 | 3.4 | 0.0 | 3.4 |
| 399.2 | A | 1.5 | 0.8 | 1.5 | 0.0 | 0.0 | 0.0 |
| 410.5 | E | 0.0 | 0.0 | 0.0 | 1.7 | 0.0 | 1.7 |
| 411.1 | B | 0.9 | 0.0 | 0.9 | 0.0 | 3.6 | 0.0 |
| 414.4 | A | 31.3 | 1.9 | 31.3 | 0.0 | 0.0 | 0.0 |
| 428.5 | E | 0.0 | 0.0 | 0.0 | 12.3 | 0.0 | 12.3 |
| 430.1 | A | 0.9 | 4.4 | 0.9 | 0.0 | 0.0 | 0.0 |
| 437.2 | B | 8.1 | 0.0 | 8.1 | 0.0 | 0.0 | 0.0 |
| 457.4 | B | 0.3 | 0.0 | 0.3 | 0.0 | 2.3 | 0.0 |
| 460.8 | E | 0.0 | 0.0 | 0.0 | 0.7 | 0.0 | 0.7 |
| 478.4 | A | 0.3 | 5.4 | 0.3 | 0.0 | 0.0 | 0.0 |
| 497.7 | A | 2.1 | 6.2 | 2.1 | 0.0 | 0.0 | 0.0 |
| 500.3 | B | 0.0 | 0.0 | 0.0 | 0.0 | 0.5 | 0.0 |
| 619.9 | E | 0.0 | 0.0 | 0.0 | 1.1 | 0.0 | 1.1 |
| 631.2 | A | 6.5 | 3.3 | 6.5 | 0.0 | 0.0 | 0.0 |
| 633.8 | B | 25.0 | 0.0 | 25.0 | 0.0 | 4.0 | 0.0 |
| 636.5 | E | 0.0 | 0.0 | 0.0 | 11.2 | 0.0 | 11.2 |
| 666.9 | B | 1.7 | 0.0 | 1.7 | 0.0 | 1.8 | 0.0 |
| 673.9 | B | 0.3 | 0.0 | 0.3 | 0.0 | 1.2 | 0.0 |
| 681.4 | A | 3.4 | 1.6 | 3.4 | 0.0 | 0.0 | 0.0 |
| 682.2 | A | 0.0 | 5.7 | 0.0 | 0.0 | 0.0 | 0.0 |
| 683.1 | E | 0.0 | 0.0 | 0.0 | 1.7 | 0.0 | 1.7 |
| 690.0 | E | 0.0 | 0.0 | 0.0 | 6.2 | 0.0 | 6.2 |
| 712.8 | A | 0.2 | 6.5 | 0.2 | 0.0 | 0.0 | 0.0 |
| 722.0 | A | 0.0 | 0.9 | 0.0 | 0.0 | 0.0 | 0.0 |
| 727.6 | B | 0.7 | 0.0 | 0.7 | 0.0 | 5.0 | 0.0 |
| 736.7 | E | 0.0 | 0.0 | 0.0 | 0.3 | 0.0 | 0.3 |
| 755.5 | E | 0.0 | 0.0 | 0.0 | 2.9 | 0.0 | 2.9 |
| 784.9 | A | 0.1 | 0.8 | 0.1 | 0.0 | 0.0 | 0.0 |
| 789.4 | E | 0.0 | 0.0 | 0.0 | 2.9 | 0.0 | 2.9 |
| 791.9 | B | 0.0 | 0.0 | 0.0 | 0.0 | 2.2 | 0.0 |
| 844.7 | E | 0.0 | 0.0 | 0.0 | 6.9 | 0.0 | 6.9 |
| 855.9 | A | 1.5 | 69.5 | 1.5 | 0.0 | 0.0 | 0.0 |
| 872.4 | B | 0.3 | 0.0 | 0.3 | 0.0 | 11.4 | 0.0 |
| 882.9 | B | 3.3 | 0.0 | 3.3 | 0.0 | 0.5 | 0.0 |
| 893.6 | E | 0.0 | 0.0 | 0.0 | 3.5 | 0.0 | 3.5 |
| 903.4 | A | 23.5 | 22.1 | 23.5 | 0.0 | 0.0 | 0.0 |
| 907.8 | B | 6.7 | 0.0 | 6.7 | 0.0 | 12.8 | 0.0 |
| 960.5 | A | 52.5 | 47.2 | 52.5 | 0.0 | 0.0 | 0.0 |
| 982.9 | E | 0.0 | 0.0 | 0.0 | 8.2 | 0.0 | 8.2 |
| 987.2 | B | 0.4 | 0.0 | 0.4 | 0.0 | 0.7 | 0.0 |
| 1029.4 | A | 100.0 | 17.7 | 100.0 | 0.0 | 0.0 | 0.0 |
| 1031.2 | E | 0.0 | 0.0 | 0.0 | 1.6 | 0.0 | 1.6 |
| 1032.5 | B | 0.2 | 0.0 | 0.2 | 0.0 | 0.0 | 0.0 |

The polar modes' values are for transverse waves, and a geometry that makes a longitudinal or an oblique wave would shift them.

The Raman tensors are static ones, which hold for a laser well below the crystal's electronic transitions. On its k-mesh, r²SCAN+rVV10+U gives 1.12 eV for both the gap and the smallest direct gap. The HSE06 run for the field gives a gap of 2.23 eV on its own mesh. The laser's 2.33 eV is above every gap calculated here, so the crystal is likely to absorb the light and scatter it resonantly.

These gaps are only a guide to where absorption starts, since semilocal functionals tend to make gaps too small, a k-mesh can miss the band edges, and excitons are left out. The modes' frequencies and symmetries don't depend on the laser, but the strengths are those of scattering far from resonance, and a spectrum measured with this laser may have different ones.

A band gap doesn't give the energies of any transitions within the d shell of Cu, which can lie below it. One near the laser's energy could change the lines' strengths.

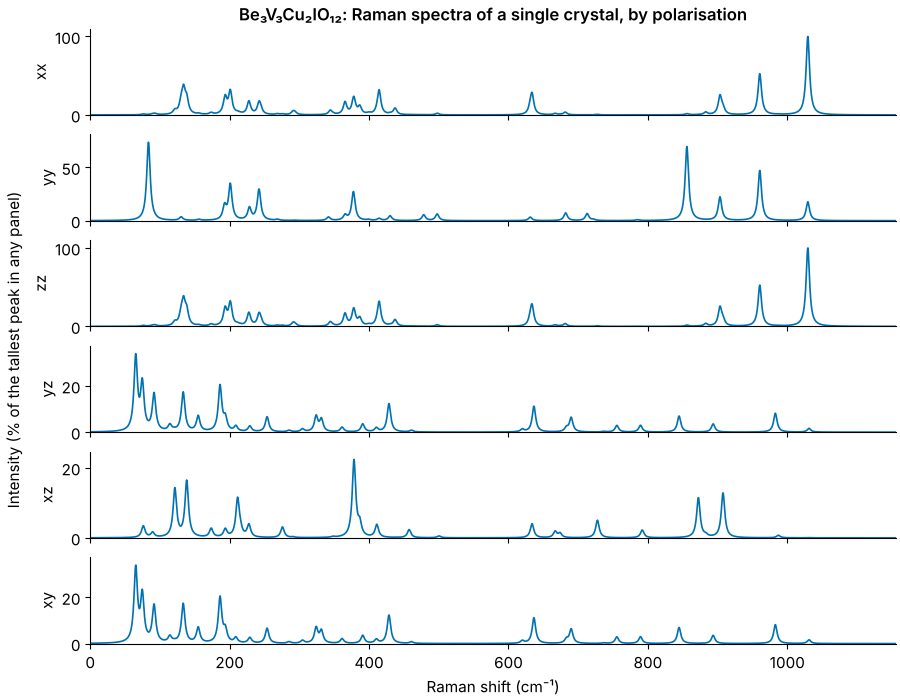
The Raman spectra of a single crystal of polymorph S1 of Be3V3Cu2IO12 at 532 nm and 300 K, with resonance left out. Each panel's two letters are the Cartesian axes along which the incoming and the scattered light are polarised, and each has its own scale. Lines are drawn 6 cm⁻¹ wide.
